# The statistical mechanics of KY6AgAuBr21

The nominal charges in KY6AgAuBr21 are K +1, Y +3, Ag +1, Au +1 and Br -1. This works out the orderings within each of its polymorphs, which polymorph is lowest at each temperature, and whether it would split into other compounds. These energies come from a learned interatomic potential, not from DFT, and are for static structures at zero pressure. Heights are in meV per atom above the lowest state that the search found. A structure is given by its space group, its conventional cell in Å and degrees, and one atom of each site, with its Wyckoff position and fractional coordinates. Wave vectors and meshes refer to the primitive cell that was calculated, which isn't always the one printed. An atom's neighbours are those within 1.2 times the distance of its nearest, with each distance scaled by the two atoms' covalent radii, and any within the sum of those radii.

## Exchanges

The energy in eV to exchange two atoms and relax, from the cheapest to the dearest exchange tried:
In S1, in a cell of 60 atoms: K with Y, 0.85 to 2.37; K with Ag, 0.06 to 0.08; K with Au, 0.46 to 0.47; Y with Ag, 0.71 to 2.13; Y with Au, 0.94 to 2.15; Ag with Au, 0.29 to 0.38.
In S2, in a cell of 60 atoms: K with Y, 0.80 to 1.87; K with Ag, 0.03 to 0.24; K with Au, 0.25 to 0.55; Y with Ag, 0.17 to 1.47; Y with Au, 0.69 to 2.36; Ag with Au, 0.14 to 0.51.
In S3, in a cell of 60 atoms: K with Y, 0.80 to 1.58; K with Ag, 0.05 to 0.20; K with Au, 0.37 to 0.44; Y with Ag, 0.38 to 2.99; Y with Au, 0.94 to 4.64; Ag with Au, 0.18 to 0.42.
In S4, in a cell of 60 atoms: K with Y, 0.32 to 2.08; K with Ag, -0.03 to 0.29; K with Au, 0.22 to 0.57; Y with Ag, 0.72 to 2.41; Y with Au, 0.54 to 5.01; Ag with Au, 0.16 to 0.42.
In S5, in a cell of 60 atoms: K with Y, 0.72 to 2.09; K with Ag, -0.04 to 0.21; K with Au, 0.26 to 0.53; Y with Ag, 0.63 to 2.06; Y with Au, 0.63 to 2.66; Ag with Au, 0.03 to 0.31.
In S6, in a cell of 60 atoms: K with Y, 0.58 to 2.08; K with Ag, -0.04 to 0.20; K with Au, 0.25 to 0.58; Y with Ag, 0.64 to 2.52; Y with Au, 0.54 to 4.76; Ag with Au, 0.07 to 0.29.
In S7, in a cell of 60 atoms: K with Y, 0.66 to 1.25; K with Ag, -0.04 to 0.26; K with Au, 0.05 to 0.47; Y with Ag, 0.68 to 2.23; Y with Au, 0.60 to 2.43; Ag with Au, 0.06 to 0.40.
In S9, in a cell of 60 atoms: K with Y, 0.59 to 1.31; K with Ag, -0.05 to 0.20; K with Au, 0.37 to 0.47; Y with Ag, 0.62 to 2.69; Y with Au, 0.52 to 2.61; Ag with Au, 0.02 to 0.40.
In S10, in a cell of 60 atoms: K with Y, 0.35 to 2.74; K with Ag, -0.01 to 0.28; K with Au, 0.12 to 0.38; Y with Ag, 0.72 to 2.09; Y with Au, 0.48 to 4.56; Ag with Au, 0.26 to 0.46.
In S15, in a cell of 60 atoms: K with Y, 1.00 to 2.83; K with Ag, -0.08 to 0.30; K with Au, 0.29 to 0.82; Y with Ag, 0.51 to 1.51; Y with Au, 0.61 to 2.32; Ag with Au, 0.25 to 0.68.
In S2991, in a cell of 60 atoms: K with Y, -0.03 to 1.37; K with Ag, -0.19 to 0.20; K with Au, -0.01 to 1.01; Y with Ag, 0.18 to 1.15; Y with Au, -0.37 to 1.09; Ag with Au, -0.01 to 0.46.

## Framework F1

Framework F1 was taken from state S1. In its cell of 60 atoms, K, Ag and Au share sites, which gives 90 arrangements. With the shared sites taken as alike it has space group P-1, and 2 symmetry operations map the cell on itself. Symmetry leaves 48 distinct ones, and all were relaxed. In 18 the atoms left the framework as they relaxed.

At 300 K, kT = 0.02585 eV. For F1, the 10 largest terms g exp(−ΔE/kT), with ΔE in eV for the cell of 60 atoms above its lowest ordering, and g the number of arrangements that an ordering stands for:
1 × exp(−0.0000/0.02585) = 1
2 × exp(−0.0548/0.02585) = 0.2403
2 × exp(−0.0758/0.02585) = 0.1064
1 × exp(−0.0968/0.02585) = 0.02361
2 × exp(−0.2880/0.02585) = 2.903e-05
2 × exp(−0.3142/0.02585) = 1.053e-05
2 × exp(−0.3183/0.02585) = 8.991e-06
2 × exp(−0.3295/0.02585) = 5.839e-06
2 × exp(−0.3342/0.02585) = 4.861e-06
2 × exp(−0.3434/0.02585) = 3.408e-06
The other 38 orderings add 1.929e-06.
Z = 1.37, so F = −kT ln Z = -0.0081 eV for the cell, or -0.14 meV/atom. The mean ΔE is 0.0172 eV, so S = ln Z + ⟨ΔE⟩/kT = 0.315 + 0.664 = 0.980 k for the cell, against ln 90 = 4.500 k for a random arrangement.

The lowest ordering of F1:
P-1; a 11.032, b 12.123, c 15.649, α 81.3, β 83.6, γ 75.5
K 2i 0.102 0.911 0.896
Y 2i 0.219 0.870 0.633
Y 2i 0.773 0.805 0.018
Y 2i 0.350 0.756 0.399
Y 2i 0.629 0.895 0.266
Y 2i 0.206 0.514 0.312
Y 2i 0.360 0.437 0.070
Ag 2i 0.943 0.721 0.768
Au 2i 0.886 0.465 0.335
Br 2i 0.774 0.353 0.273
Br 2i 0.969 0.602 0.392
Br 2i 0.012 0.060 0.287
Br 2i 0.194 0.292 0.358
Br 2i 0.734 0.586 0.082
Br 2i 0.867 0.817 0.178
Br 2i 0.356 0.874 0.775
Br 2i 0.451 0.771 0.551
Br 2i 0.654 0.789 0.874
Br 2i 0.542 0.898 0.106
Br 2i 0.254 0.092 0.587
Br 2i 0.118 0.844 0.486
Br 2i 0.383 0.974 0.332
Br 2i 0.595 0.677 0.326
Br 2i 0.808 0.013 0.945
Br 2i 0.004 0.308 0.062
Br 2i 0.774 0.256 0.741
Br 2i 0.877 0.469 0.853
Br 2i 0.325 0.533 0.457
Br 2i 0.445 0.448 0.227
Br 2i 0.392 0.652 0.994
K has 6 Br at 3.11–3.41 Å; Y has 6 Br at 2.71–2.86 Å; Ag has 4 Br at 2.66–3.05 Å; Au has 2 Br at 2.41 Å.
Volume 33.28 Å³/atom. Energy 0.0 meV/atom.

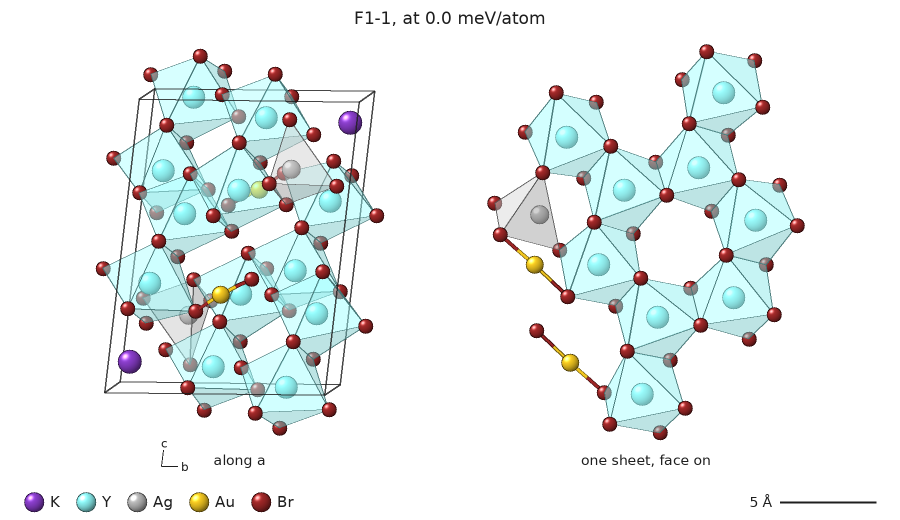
F1-1, at 0.0 meV/atom, seen along a (left) and as one sheet, face on (right), with its conventional cell outlined. Polyhedra are drawn round Y and Ag, and the bonds of K are left out.

The special quasirandom structure of F1, relaxed:
P1; a 11.074, b 12.199, c 15.559, α 83.0, β 85.6, γ 75.0
K 0.107 0.580 0.570
K 0.079 0.931 0.888
Y 0.220 0.861 0.640
Y 0.774 0.810 0.029
Y 0.363 0.765 0.396
Y 0.636 0.901 0.270
Y 0.222 0.193 0.983
Y 0.782 0.144 0.356
Y 0.358 0.110 0.731
Y 0.632 0.237 0.595
Y 0.208 0.527 0.298
Y 0.784 0.465 0.697
Y 0.363 0.440 0.060
Y 0.639 0.570 0.933
Ag 0.925 0.394 0.439
Ag 0.953 0.048 0.119
Au 0.918 0.705 0.784
Au 0.081 0.291 0.212
Br 0.797 0.364 0.310
Br 0.985 0.601 0.386
Br 0.009 0.047 0.282
Br 0.181 0.301 0.345
Br 0.751 0.586 0.082
Br 0.871 0.803 0.190
Br 0.347 0.886 0.784
Br 0.456 0.775 0.554
Br 0.640 0.799 0.887
Br 0.543 0.896 0.110
Br 0.248 0.085 0.584
Br 0.128 0.840 0.481
Br 0.389 0.980 0.331
Br 0.606 0.684 0.329
Br 0.826 0.686 0.650
Br 0.985 0.945 0.702
Br 0.000 0.364 0.606
Br 0.221 0.652 0.722
Br 0.750 0.921 0.416
Br 0.868 0.144 0.520
Br 0.363 0.213 0.115
Br 0.451 0.115 0.891
Br 0.659 0.122 0.212
Br 0.541 0.226 0.438
Br 0.236 0.416 0.920
Br 0.123 0.187 0.821
Br 0.386 0.324 0.663
Br 0.600 0.025 0.665
Br 0.818 0.023 0.989
Br 0.991 0.284 0.074
Br 0.991 0.704 0.930
Br 0.202 0.981 0.050
Br 0.740 0.251 0.748
Br 0.870 0.449 0.863
Br 0.348 0.535 0.440
Br 0.448 0.442 0.222
Br 0.656 0.461 0.549
Br 0.553 0.571 0.770
Br 0.237 0.749 0.252
Br 0.127 0.547 0.131
Br 0.392 0.654 0.995
Br 0.605 0.356 0.995
K has 6 Br at 3.08–3.37 Å; Y has 6 Br at 2.69–2.86 Å; Ag has 4 Br at 2.65–3.10 Å; Au has 2 Br at 2.45–2.47 Å.
Volume 33.54 Å³/atom. Energy +10.0 meV/atom.

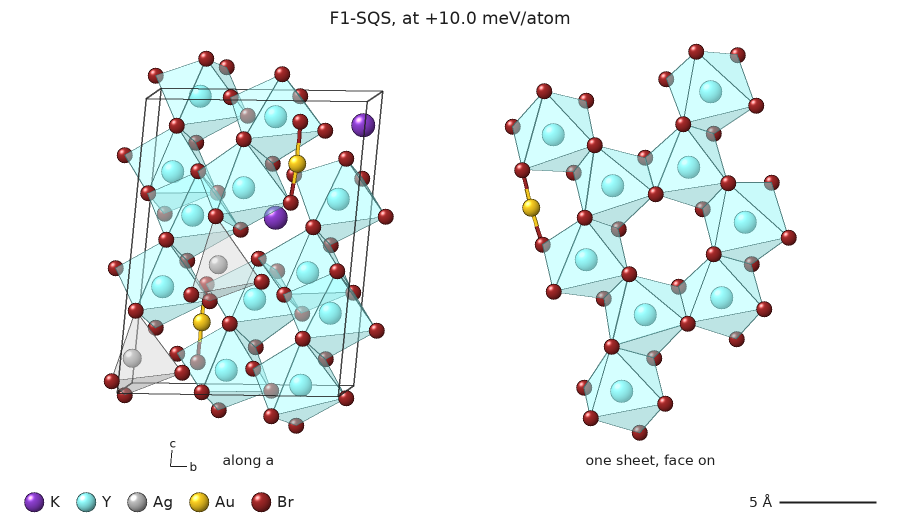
F1-SQS, at +10.0 meV/atom, seen along a (left) and as one sheet, face on (right), with its conventional cell outlined. Polyhedra are drawn round Y and Ag, and the bonds of K are left out.

## Framework F2

Framework F2 was taken from state S10. In its cell of 60 atoms, K, Ag and Au share sites, which gives 90 arrangements. With the shared sites taken as alike it has space group P1, and 1 symmetry operations map the cell on itself. Symmetry leaves 90 distinct ones, and all were relaxed. In 75 the atoms left the framework as they relaxed.

At 300 K, kT = 0.02585 eV. For F2, the 10 largest terms g exp(−ΔE/kT), with ΔE in eV for the cell of 60 atoms above its lowest ordering, and g the number of arrangements that an ordering stands for:
1 × exp(−0.0000/0.02585) = 1
1 × exp(−0.0320/0.02585) = 0.2902
1 × exp(−0.0443/0.02585) = 0.1799
1 × exp(−0.0451/0.02585) = 0.175
1 × exp(−0.0476/0.02585) = 0.1587
1 × exp(−0.0698/0.02585) = 0.0671
1 × exp(−0.0889/0.02585) = 0.03215
1 × exp(−0.1032/0.02585) = 0.01846
1 × exp(−0.1399/0.02585) = 0.004472
1 × exp(−0.1400/0.02585) = 0.00444
The other 80 orderings add 0.0006577.
Z = 1.931, so F = −kT ln Z = -0.0170 eV for the cell, or -0.28 meV/atom. The mean ΔE is 0.0226 eV, so S = ln Z + ⟨ΔE⟩/kT = 0.658 + 0.872 = 1.530 k for the cell, against ln 90 = 4.500 k for a random arrangement.

At 900 K, kT = 0.07756 eV. For F2, the 10 largest terms g exp(−ΔE/kT), with ΔE in eV for the cell of 60 atoms above its lowest ordering, and g the number of arrangements that an ordering stands for:
1 × exp(−0.0000/0.07756) = 1
1 × exp(−0.0320/0.07756) = 0.6621
1 × exp(−0.0443/0.07756) = 0.5646
1 × exp(−0.0451/0.07756) = 0.5593
1 × exp(−0.0476/0.07756) = 0.5415
1 × exp(−0.0698/0.07756) = 0.4064
1 × exp(−0.0889/0.07756) = 0.318
1 × exp(−0.1032/0.07756) = 0.2643
1 × exp(−0.1399/0.07756) = 0.1647
1 × exp(−0.1400/0.07756) = 0.1644
The other 80 orderings add 0.5056.
Z = 5.151, so F = −kT ln Z = -0.1271 eV for the cell, or -2.12 meV/atom. The mean ΔE is 0.0747 eV, so S = ln Z + ⟨ΔE⟩/kT = 1.639 + 0.963 = 2.602 k for the cell, against ln 90 = 4.500 k for a random arrangement.

For F2 against temperature: the mean energy and the free energy of the arrangements (meV/atom above the lowest state, without vibrations), their entropy and heat capacity (k per atom), the lowest ordering's share, and the Warren–Cowley parameters of nearest shared sites (K-Ag, K-Au, Ag-Au), which are negative where unlike neighbours are commoner than by chance. Where the atoms' sizes differ much, that shell can miss the longer bonds, and since the parameters are normalised by the overall composition they can then pass their usual bounds. An ordering's symmetry copies count as arrangements here. A random arrangement's entropy is 0.075 k per atom.
100 K: E +0.1, F +0.1, S 0.003, C 0.012, lowest 96%, α 0.99 1.00 -1.25; 1.1% has left the framework
200 K: E +0.3, F 0.0, S 0.017, C 0.023, lowest 72%, α 0.84 0.99 -1.24; 13% has left the framework
300 K: E +0.5, F -0.2, S 0.026, C 0.018, lowest 52%, α 0.67 0.96 -1.23; 25% has left the framework
450 K: E +0.7, F -0.5, S 0.032, C 0.014, lowest 36%, α 0.52 0.89 -1.20; 37% has left the framework
600 K: E +0.9, F -1.0, S 0.036, C 0.015, lowest 28%, α 0.45 0.81 -1.15; 45% has left the framework
750 K: E +1.1, F -1.5, S 0.040, C 0.019, lowest 23%, α 0.40 0.73 -1.10; 50% has left the framework
900 K: E +1.4, F -2.0, S 0.043, C 0.023, lowest 19%, α 0.37 0.65 -1.04; 55% has left the framework
1050 K: E +1.7, F -2.6, S 0.047, C 0.026, lowest 17%, α 0.34 0.57 -0.98; 58% has left the framework
1200 K: E +2.0, F -3.2, S 0.051, C 0.027, lowest 14%, α 0.30 0.49 -0.92; 61% has left the framework
1500 K: E +2.7, F -4.6, S 0.057, C 0.026, lowest 11%, α 0.23 0.37 -0.80; 66% has left the framework
1800 K: E +3.4, F -6.1, S 0.061, C 0.023, lowest 8.9%, α 0.17 0.28 -0.70; 70% has left the framework

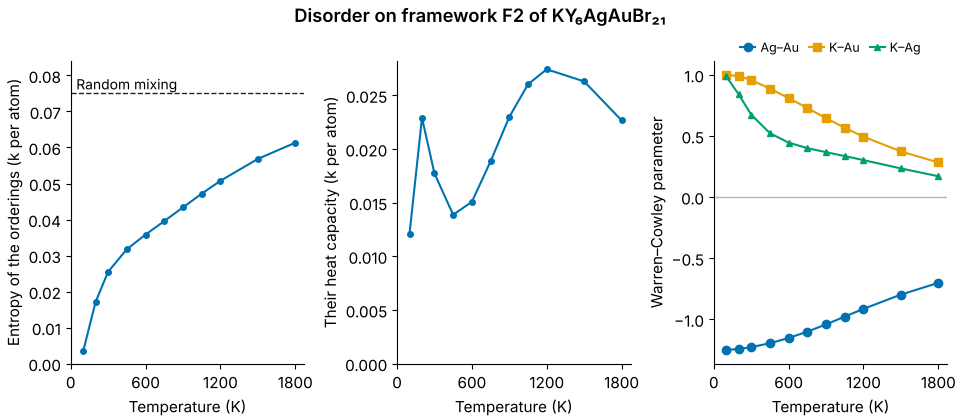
The orderings of framework F2 in equilibrium, without vibrations. Their entropy is 0.026 k per atom at 300 K and 0.043 at 900 K, against 0.075 for random mixing. A negative Warren–Cowley parameter means that unlike neighbours are commoner than by chance; up to 70% of the weight is on orderings that left the framework.

The lowest ordering of F2:
P1; a 10.934, b 12.193, c 15.737, α 82.1, β 84.0, γ 75.2
K 0.100 0.068 0.058
K 0.891 0.255 0.258
Y 0.224 0.357 0.135
Y 0.782 0.303 0.528
Y 0.365 0.256 0.891
Y 0.642 0.398 0.766
Y 0.214 0.690 0.473
Y 0.782 0.641 0.853
Y 0.357 0.599 0.231
Y 0.637 0.723 0.093
Y 0.215 0.010 0.799
Y 0.773 0.964 0.179
Y 0.359 0.927 0.561
Y 0.635 0.065 0.425
Ag 0.967 0.873 0.926
Ag 0.099 0.401 0.364
Au 0.996 0.505 0.513
Au 0.994 0.664 0.658
Br 0.811 0.855 0.808
Br 0.984 0.100 0.876
Br 0.027 0.536 0.788
Br 0.210 0.793 0.860
Br 0.753 0.080 0.571
Br 0.880 0.309 0.681
Br 0.343 0.372 0.285
Br 0.456 0.262 0.050
Br 0.645 0.296 0.387
Br 0.545 0.390 0.610
Br 0.265 0.574 0.080
Br 0.126 0.337 0.982
Br 0.392 0.475 0.832
Br 0.614 0.180 0.826
Br 0.803 0.170 0.104
Br 0.996 0.472 0.212
Br 0.997 0.849 0.102
Br 0.190 0.154 0.215
Br 0.757 0.415 0.909
Br 0.873 0.629 0.015
Br 0.334 0.705 0.616
Br 0.451 0.605 0.388
Br 0.665 0.621 0.709
Br 0.543 0.712 0.939
Br 0.247 0.908 0.414
Br 0.120 0.680 0.316
Br 0.386 0.812 0.161
Br 0.606 0.509 0.168
Br 0.784 0.533 0.468
Br 0.966 0.795 0.529
Br 0.014 0.223 0.443
Br 0.219 0.460 0.535
Br 0.731 0.749 0.245
Br 0.872 0.987 0.334
Br 0.354 0.028 0.937
Br 0.458 0.935 0.713
Br 0.650 0.946 0.038
Br 0.542 0.064 0.269
Br 0.247 0.238 0.750
Br 0.122 0.016 0.640
Br 0.388 0.145 0.493
Br 0.607 0.849 0.488
K has 6 Br at 3.10–3.41 Å; Y has 6 Br at 2.69–2.89 Å; Ag has 3 or 4 Br at 2.68–2.82 Å; Au has 2 Br at 2.40–2.42 Å.
Volume 33.39 Å³/atom. Energy +0.1 meV/atom.

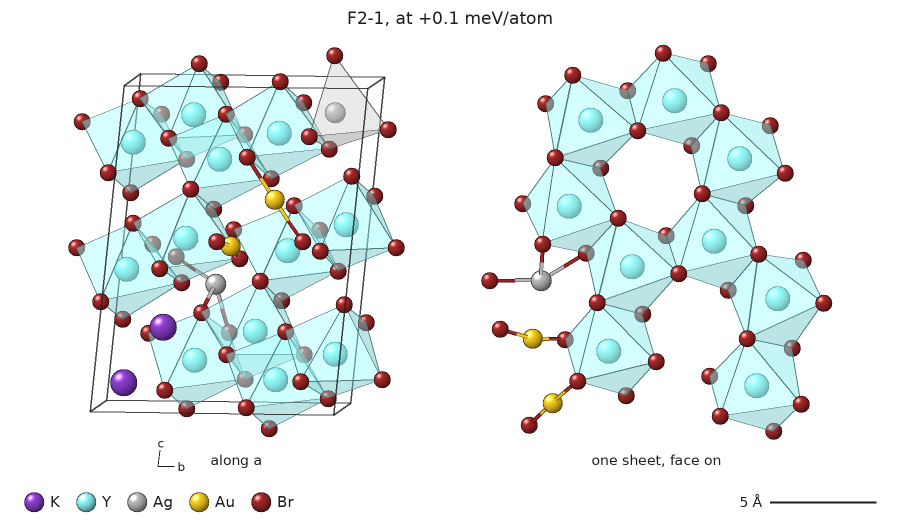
F2-1, at +0.1 meV/atom, seen along a (left) and as one sheet, face on (right), with its conventional cell outlined. Polyhedra are drawn round Y and Ag where four to nine neighbours enclose it, and the bonds of K are left out.

The special quasirandom structure of F2, relaxed:
P1; a 10.860, b 12.245, c 15.783, α 83.9, β 85.7, γ 74.9
K 0.967 0.855 0.960
K 0.159 0.362 0.391
Y 0.215 0.353 0.117
Y 0.773 0.298 0.520
Y 0.368 0.263 0.881
Y 0.639 0.402 0.756
Y 0.200 0.690 0.474
Y 0.781 0.640 0.848
Y 0.357 0.595 0.226
Y 0.636 0.726 0.095
Y 0.224 0.019 0.795
Y 0.786 0.965 0.196
Y 0.350 0.928 0.557
Y 0.628 0.059 0.428
Ag 0.928 0.225 0.264
Ag 0.031 0.766 0.720
Au 0.088 0.115 0.035
Au 0.973 0.514 0.526
Br 0.794 0.859 0.803
Br 0.998 0.107 0.898
Br 0.013 0.552 0.773
Br 0.202 0.801 0.829
Br 0.735 0.084 0.577
Br 0.877 0.306 0.675
Br 0.371 0.359 0.251
Br 0.458 0.265 0.040
Br 0.642 0.283 0.378
Br 0.537 0.390 0.601
Br 0.235 0.579 0.081
Br 0.129 0.367 0.956
Br 0.391 0.479 0.821
Br 0.616 0.185 0.814
Br 0.792 0.185 0.146
Br 0.997 0.425 0.215
Br 0.030 0.882 0.143
Br 0.190 0.129 0.165
Br 0.755 0.417 0.901
Br 0.873 0.628 0.014
Br 0.340 0.708 0.610
Br 0.439 0.591 0.389
Br 0.656 0.622 0.704
Br 0.541 0.720 0.938
Br 0.235 0.902 0.410
Br 0.117 0.647 0.319
Br 0.389 0.807 0.167
Br 0.606 0.514 0.160
Br 0.774 0.525 0.464
Br 0.974 0.782 0.555
Br 0.991 0.193 0.429
Br 0.194 0.477 0.562
Br 0.754 0.742 0.241
Br 0.868 0.962 0.359
Br 0.371 0.035 0.928
Br 0.457 0.942 0.707
Br 0.672 0.945 0.046
Br 0.536 0.045 0.272
Br 0.236 0.242 0.742
Br 0.115 0.025 0.639
Br 0.374 0.145 0.491
Br 0.597 0.847 0.490
K has 6 Br at 3.07–3.47 Å; Y has 6 Br at 2.69–2.86 Å; Ag has 3 or 4 Br at 2.61–2.80 Å; Au has 2 Br at 2.40–2.46 Å.
Volume 33.54 Å³/atom. Energy +9.1 meV/atom.

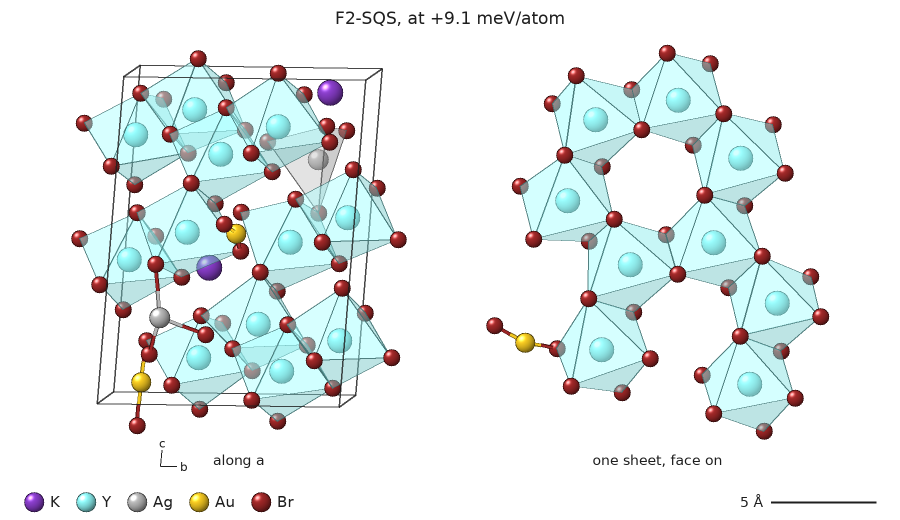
F2-SQS, at +9.1 meV/atom, seen along a (left) and as one sheet, face on (right), with its conventional cell outlined. Polyhedra are drawn round Y and Ag where four to nine neighbours enclose it, and the bonds of K are left out.

## Framework F3

Framework F3 was taken from state S15. In its cell of 60 atoms, K, Ag and Au share sites, which gives 90 arrangements. With the shared sites taken as alike it has space group P1, and 1 symmetry operations map the cell on itself. Symmetry leaves 90 distinct ones, and all were relaxed. In 76 the atoms left the framework as they relaxed.

At 300 K, kT = 0.02585 eV. For F3, the 10 largest terms g exp(−ΔE/kT), with ΔE in eV for the cell of 60 atoms above its lowest ordering, and g the number of arrangements that an ordering stands for:
1 × exp(−0.0000/0.02585) = 1
1 × exp(−0.0792/0.02585) = 0.04672
1 × exp(−0.1376/0.02585) = 0.004884
1 × exp(−0.1460/0.02585) = 0.003521
1 × exp(−0.1763/0.02585) = 0.00109
1 × exp(−0.2085/0.02585) = 0.0003143
1 × exp(−0.2234/0.02585) = 0.0001763
1 × exp(−0.2454/0.02585) = 7.542e-05
1 × exp(−0.2888/0.02585) = 1.408e-05
1 × exp(−0.2955/0.02585) = 1.086e-05
The other 80 orderings add 2.139e-05.
Z = 1.057, so F = −kT ln Z = -0.0014 eV for the cell, or -0.02 meV/atom. The mean ΔE is 0.0049 eV, so S = ln Z + ⟨ΔE⟩/kT = 0.055 + 0.191 = 0.246 k for the cell, against ln 90 = 4.500 k for a random arrangement.

At 900 K, kT = 0.07756 eV. For F3, the 10 largest terms g exp(−ΔE/kT), with ΔE in eV for the cell of 60 atoms above its lowest ordering, and g the number of arrangements that an ordering stands for:
1 × exp(−0.0000/0.07756) = 1
1 × exp(−0.0792/0.07756) = 0.3602
1 × exp(−0.1376/0.07756) = 0.1697
1 × exp(−0.1460/0.07756) = 0.1521
1 × exp(−0.1763/0.07756) = 0.1029
1 × exp(−0.2085/0.07756) = 0.06799
1 × exp(−0.2234/0.07756) = 0.05608
1 × exp(−0.2454/0.07756) = 0.04225
1 × exp(−0.2888/0.07756) = 0.02415
1 × exp(−0.2955/0.07756) = 0.02214
The other 80 orderings add 0.1516.
Z = 2.149, so F = −kT ln Z = -0.0593 eV for the cell, or -0.99 meV/atom. The mean ΔE is 0.0934 eV, so S = ln Z + ⟨ΔE⟩/kT = 0.765 + 1.205 = 1.970 k for the cell, against ln 90 = 4.500 k for a random arrangement.

For F3 against temperature: the mean energy and the free energy of the arrangements (meV/atom above the lowest state, without vibrations), their entropy and heat capacity (k per atom), the lowest ordering's share, and the Warren–Cowley parameters of nearest shared sites (K-Ag, K-Au, Ag-Au), which are negative where unlike neighbours are commoner than by chance. Where the atoms' sizes differ much, that shell can miss the longer bonds, and since the parameters are normalised by the overall composition they can then pass their usual bounds. An ordering's symmetry copies count as arrangements here. A random arrangement's entropy is 0.075 k per atom.
100 K: E +0.1, F +0.1, S 0.000, C 0.000, lowest 100%, α -1.25 1.00 1.00; 100% has left the framework
200 K: E +0.1, F +0.1, S 0.001, C 0.004, lowest 99%, α -1.23 1.00 1.00; 99% has left the framework
300 K: E +0.2, F +0.1, S 0.004, C 0.012, lowest 95%, α -1.14 0.98 1.00; 95% has left the framework
450 K: E +0.4, F 0.0, S 0.011, C 0.023, lowest 83%, α -0.92 0.87 0.97; 87% has left the framework
600 K: E +0.8, F -0.2, S 0.019, C 0.031, lowest 69%, α -0.71 0.70 0.92; 79% has left the framework
750 K: E +1.2, F -0.5, S 0.026, C 0.035, lowest 57%, α -0.54 0.54 0.84; 74% has left the framework
900 K: E +1.7, F -0.9, S 0.033, C 0.037, lowest 47%, α -0.43 0.40 0.75; 72% has left the framework
1050 K: E +2.2, F -1.3, S 0.038, C 0.037, lowest 38%, α -0.35 0.29 0.66; 71% has left the framework
1200 K: E +2.6, F -1.9, S 0.043, C 0.035, lowest 32%, α -0.31 0.21 0.58; 71% has left the framework
1500 K: E +3.5, F -3.1, S 0.051, C 0.031, lowest 23%, α -0.26 0.11 0.43; 72% has left the framework
1800 K: E +4.2, F -4.5, S 0.056, C 0.026, lowest 17%, α -0.24 0.05 0.32; 74% has left the framework

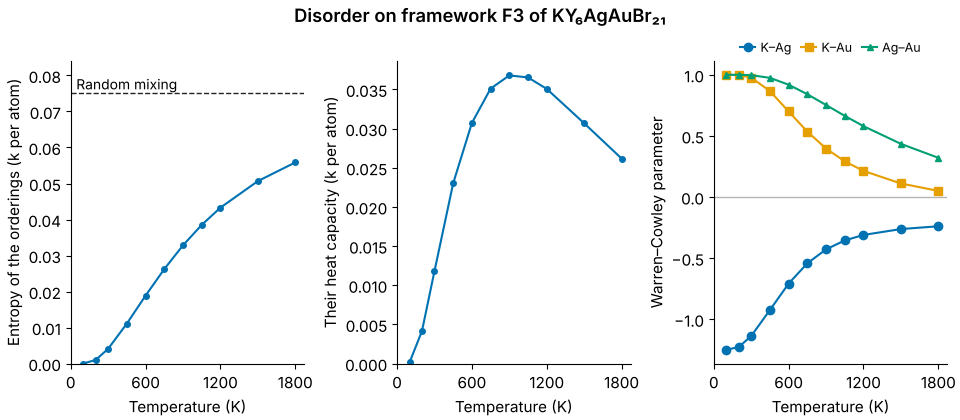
The orderings of framework F3 in equilibrium, without vibrations. Their entropy is 0.004 k per atom at 300 K and 0.033 at 900 K, against 0.075 for random mixing. A negative Warren–Cowley parameter means that unlike neighbours are commoner than by chance; up to 100% of the weight is on orderings that left the framework.

The lowest ordering of F3:
P1; a 10.829, b 12.154, c 15.897, α 82.9, β 84.9, γ 75.7
K 0.978 0.175 0.284
K 0.019 0.490 0.358
Y 0.219 0.351 0.122
Y 0.777 0.306 0.524
Y 0.366 0.259 0.889
Y 0.637 0.401 0.762
Y 0.230 0.691 0.468
Y 0.781 0.646 0.852
Y 0.363 0.594 0.223
Y 0.640 0.727 0.090
Y 0.206 0.023 0.804
Y 0.781 0.969 0.178
Y 0.356 0.937 0.565
Y 0.632 0.065 0.423
Ag 0.040 0.094 0.051
Ag 0.960 0.492 0.597
Au 0.993 0.833 0.820
Au 0.005 0.681 0.666
Br 0.773 0.872 0.786
Br 0.982 0.109 0.887
Br 0.027 0.539 0.786
Br 0.210 0.794 0.859
Br 0.754 0.082 0.567
Br 0.879 0.306 0.683
Br 0.321 0.374 0.276
Br 0.462 0.279 0.041
Br 0.674 0.285 0.373
Br 0.539 0.383 0.609
Br 0.241 0.579 0.081
Br 0.127 0.352 0.964
Br 0.390 0.479 0.826
Br 0.616 0.183 0.823
Br 0.800 0.187 0.130
Br 0.975 0.420 0.185
Br 0.017 0.879 0.113
Br 0.215 0.124 0.156
Br 0.757 0.422 0.904
Br 0.879 0.650 0.005
Br 0.341 0.710 0.613
Br 0.460 0.598 0.381
Br 0.666 0.622 0.707
Br 0.542 0.719 0.934
Br 0.249 0.916 0.416
Br 0.133 0.704 0.307
Br 0.394 0.808 0.158
Br 0.608 0.510 0.154
Br 0.777 0.535 0.485
Br 0.982 0.795 0.531
Br 0.022 0.244 0.461
Br 0.194 0.476 0.520
Br 0.752 0.744 0.236
Br 0.867 0.960 0.344
Br 0.348 0.036 0.939
Br 0.450 0.941 0.719
Br 0.654 0.951 0.039
Br 0.541 0.057 0.268
Br 0.246 0.242 0.745
Br 0.116 0.016 0.645
Br 0.390 0.152 0.496
Br 0.603 0.853 0.495
K has 6 Br at 3.09–3.47 Å; Y has 6 Br at 2.69–2.88 Å; Ag has 3 or 4 Br at 2.69–2.81 Å; Au has 2 Br at 2.40–2.41 Å.
Volume 33.48 Å³/atom. Energy +0.1 meV/atom.

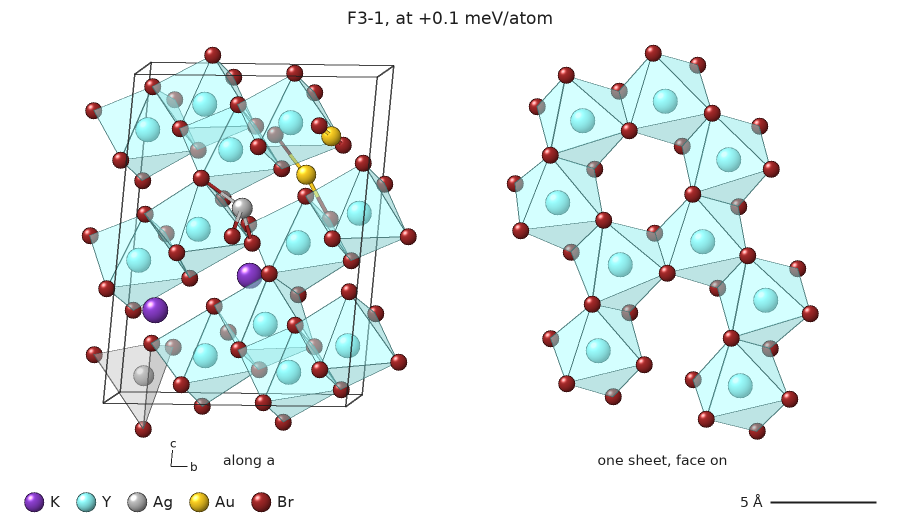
F3-1, at +0.1 meV/atom, seen along a (left) and as one sheet, face on (right), with its conventional cell outlined. Polyhedra are drawn round Y and Ag where four to nine neighbours enclose it, and the bonds of K are left out.

The special quasirandom structure of F3, relaxed:
P1; a 11.103, b 11.863, c 15.893, α 80.9, β 83.5, γ 76.2
K 0.884 0.269 0.248
K 0.001 0.826 0.680
Y 0.227 0.365 0.130
Y 0.769 0.311 0.516
Y 0.363 0.264 0.899
Y 0.632 0.404 0.755
Y 0.200 0.687 0.462
Y 0.781 0.638 0.848
Y 0.374 0.593 0.230
Y 0.650 0.726 0.088
Y 0.212 0.025 0.812
Y 0.789 0.978 0.169
Y 0.365 0.919 0.560
Y 0.650 0.046 0.419
Ag 0.925 0.918 0.908
Ag 0.016 0.463 0.379
Au 0.103 0.019 0.135
Au 0.143 0.262 0.576
Br 0.767 0.876 0.807
Br 0.983 0.127 0.872
Br 0.006 0.568 0.771
Br 0.166 0.807 0.844
Br 0.755 0.069 0.565
Br 0.863 0.313 0.670
Br 0.344 0.364 0.277
Br 0.457 0.262 0.054
Br 0.642 0.287 0.378
Br 0.536 0.387 0.604
Br 0.280 0.584 0.076
Br 0.129 0.352 0.981
Br 0.393 0.486 0.830
Br 0.601 0.182 0.826
Br 0.803 0.191 0.093
Br 0.009 0.479 0.208
Br 0.020 0.875 0.084
Br 0.188 0.142 0.209
Br 0.747 0.410 0.899
Br 0.879 0.640 0.005
Br 0.298 0.704 0.616
Br 0.443 0.601 0.391
Br 0.654 0.633 0.705
Br 0.546 0.709 0.943
Br 0.233 0.917 0.422
Br 0.136 0.696 0.296
Br 0.413 0.814 0.165
Br 0.620 0.505 0.169
Br 0.782 0.531 0.445
Br 0.960 0.744 0.512
Br 0.996 0.223 0.432
Br 0.191 0.443 0.494
Br 0.765 0.748 0.230
Br 0.882 0.988 0.326
Br 0.335 0.032 0.951
Br 0.440 0.933 0.717
Br 0.670 0.955 0.029
Br 0.559 0.050 0.262
Br 0.254 0.252 0.753
Br 0.130 0.056 0.636
Br 0.407 0.134 0.484
Br 0.599 0.830 0.488
K has 6 Br at 3.07–3.39 Å; Y has 6 Br at 2.65–2.97 Å; Ag has 4 Br at 2.67–3.02 Å; Au has 2 Br at 2.42–2.52 Å.
Volume 33.35 Å³/atom. Energy +20.9 meV/atom.

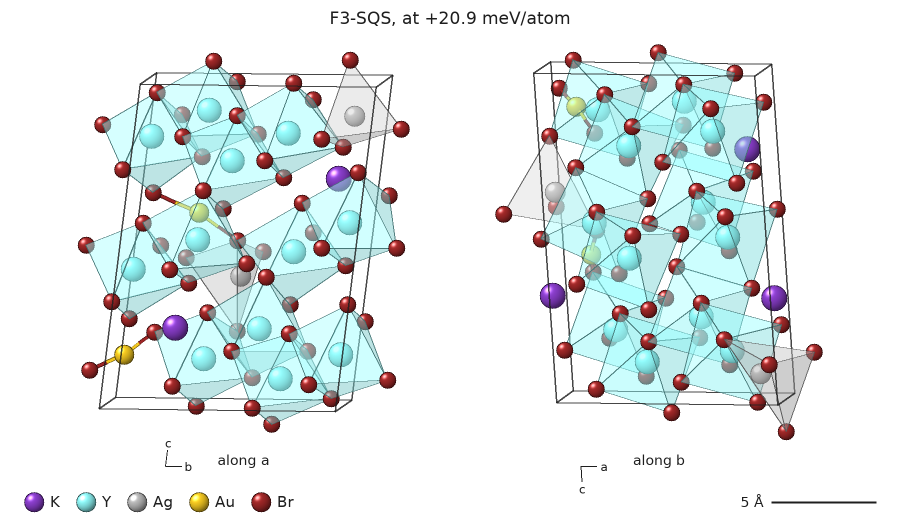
F3-SQS, at +20.9 meV/atom, seen along a (left) and along b (right), with its conventional cell outlined. Polyhedra are drawn round Y and Ag, and the bonds of K are left out.

## Framework F4

Framework F4 was taken from state S2991. In its cell of 60 atoms, K, Ag and Au share sites, which gives 90 arrangements. With the shared sites taken as alike it has space group P1, and 1 symmetry operations map the cell on itself. Symmetry leaves 90 distinct ones, and all were relaxed. In 46 the atoms left the framework as they relaxed.

At 300 K, kT = 0.02585 eV. For F4, the 10 largest terms g exp(−ΔE/kT), with ΔE in eV for the cell of 60 atoms above its lowest ordering, and g the number of arrangements that an ordering stands for:
1 × exp(−0.0000/0.02585) = 1
1 × exp(−0.0478/0.02585) = 0.1576
1 × exp(−0.1067/0.02585) = 0.0161
1 × exp(−0.1680/0.02585) = 0.001506
1 × exp(−0.1964/0.02585) = 0.0005023
1 × exp(−0.2231/0.02585) = 0.0001788
1 × exp(−0.2308/0.02585) = 0.0001329
1 × exp(−0.2362/0.02585) = 0.0001076
1 × exp(−0.2442/0.02585) = 7.9e-05
1 × exp(−0.2585/0.02585) = 4.547e-05
The other 80 orderings add 1.748e-05.
Z = 1.176, so F = −kT ln Z = -0.0042 eV for the cell, or -0.07 meV/atom. The mean ΔE is 0.0083 eV, so S = ln Z + ⟨ΔE⟩/kT = 0.162 + 0.320 = 0.482 k for the cell, against ln 90 = 4.500 k for a random arrangement.

At 900 K, kT = 0.07756 eV. For F4, the 10 largest terms g exp(−ΔE/kT), with ΔE in eV for the cell of 60 atoms above its lowest ordering, and g the number of arrangements that an ordering stands for:
1 × exp(−0.0000/0.07756) = 1
1 × exp(−0.0478/0.07756) = 0.5402
1 × exp(−0.1067/0.07756) = 0.2525
1 × exp(−0.1680/0.07756) = 0.1146
1 × exp(−0.1964/0.07756) = 0.07949
1 × exp(−0.2231/0.07756) = 0.05634
1 × exp(−0.2308/0.07756) = 0.05103
1 × exp(−0.2362/0.07756) = 0.04756
1 × exp(−0.2442/0.07756) = 0.04291
1 × exp(−0.2585/0.07756) = 0.03569
The other 80 orderings add 0.1087.
Z = 2.329, so F = −kT ln Z = -0.0656 eV for the cell, or -1.09 meV/atom. The mean ΔE is 0.0791 eV, so S = ln Z + ⟨ΔE⟩/kT = 0.845 + 1.020 = 1.865 k for the cell, against ln 90 = 4.500 k for a random arrangement.

For F4 against temperature: the mean energy and the free energy of the arrangements (meV/atom above the lowest state, without vibrations), their entropy and heat capacity (k per atom), the lowest ordering's share, and the Warren–Cowley parameters of nearest shared sites (K-Ag, K-Au, Ag-Au), which are negative where unlike neighbours are commoner than by chance. Where the atoms' sizes differ much, that shell can miss the longer bonds, and since the parameters are normalised by the overall composition they can then pass their usual bounds. An ordering's symmetry copies count as arrangements here. A random arrangement's entropy is 0.075 k per atom.
100 K: E +65.4, F +65.4, S 0.000, C 0.002, lowest 100%, α -2.38 1.00 1.00; 100% has left the framework
200 K: E +65.5, F +65.4, S 0.004, C 0.008, lowest 94%, α -2.37 1.00 0.99; 94% has left the framework
300 K: E +65.5, F +65.3, S 0.008, C 0.012, lowest 85%, α -2.32 1.00 0.96; 87% has left the framework
450 K: E +65.7, F +65.2, S 0.014, C 0.018, lowest 72%, α -2.16 0.99 0.85; 78% has left the framework
600 K: E +66.0, F +65.0, S 0.020, C 0.024, lowest 61%, α -1.94 0.96 0.69; 72% has left the framework
750 K: E +66.4, F +64.7, S 0.026, C 0.028, lowest 51%, α -1.70 0.91 0.53; 68% has left the framework
900 K: E +66.7, F +64.3, S 0.031, C 0.030, lowest 43%, α -1.48 0.84 0.39; 64% has left the framework
1050 K: E +67.1, F +63.9, S 0.036, C 0.031, lowest 36%, α -1.29 0.76 0.27; 61% has left the framework
1200 K: E +67.5, F +63.4, S 0.040, C 0.030, lowest 31%, α -1.13 0.68 0.17; 59% has left the framework
1500 K: E +68.3, F +62.3, S 0.046, C 0.029, lowest 23%, α -0.89 0.54 0.04; 55% has left the framework
1800 K: E +69.0, F +61.0, S 0.052, C 0.027, lowest 18%, α -0.72 0.42 -0.04; 53% has left the framework

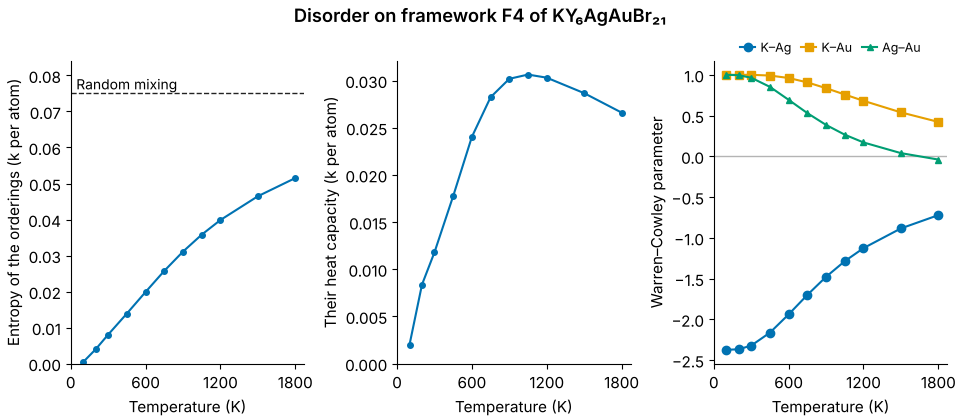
The orderings of framework F4 in equilibrium, without vibrations. Their entropy is 0.008 k per atom at 300 K and 0.031 at 900 K, against 0.075 for random mixing. A negative Warren–Cowley parameter means that unlike neighbours are commoner than by chance; up to 100% of the weight is on orderings that left the framework.

The lowest ordering of F4:
P1; a 7.760, b 12.786, c 19.447, α 99.5, β 100.5, γ 92.7
K 0.554 0.472 0.871
K 0.573 0.149 0.569
Y 0.555 0.070 0.326
Y 0.351 0.909 0.751
Y 0.763 0.580 0.313
Y 0.080 0.304 0.462
Y 0.878 0.122 0.845
Y 0.307 0.574 0.625
Y 0.846 0.733 0.769
Y 0.923 0.910 0.043
Y 0.113 0.887 0.475
Y 0.627 0.226 0.155
Y 0.442 0.701 0.140
Y 0.078 0.403 0.014
Ag 0.193 0.320 0.253
Ag 0.031 0.350 0.744
Au 0.073 0.722 0.171
Au 0.758 0.741 0.493
Br 0.235 0.684 0.506
Br 0.762 0.283 0.942
Br 0.232 0.818 0.040
Br 0.139 0.142 0.538
Br 0.726 0.928 0.735
Br 0.551 0.906 0.214
Br 0.904 0.539 0.797
Br 0.659 0.638 0.627
Br 0.550 0.386 0.267
Br 0.887 0.562 0.991
Br 0.162 0.847 0.847
Br 0.120 0.071 0.746
Br 0.264 0.191 0.365
Br 0.054 0.066 0.973
Br 0.733 0.231 0.737
Br 0.360 0.940 0.609
Br 0.160 0.296 0.883
Br 0.038 0.439 0.354
Br 0.022 0.909 0.192
Br 0.184 0.545 0.161
Br 0.466 0.695 0.768
Br 0.864 0.976 0.382
Br 0.717 0.243 0.437
Br 0.828 0.154 0.265
Br 0.653 0.048 0.059
Br 0.407 0.405 0.527
Br 0.484 0.697 0.295
Br 0.037 0.734 0.342
Br 0.327 0.414 0.710
Br 0.343 0.128 0.197
Br 0.725 0.568 0.167
Br 0.413 0.950 0.420
Br 0.079 0.741 0.666
Br 0.774 0.807 0.905
Br 0.662 0.560 0.439
Br 0.536 0.052 0.866
Br 0.668 0.764 0.058
Br 0.952 0.305 0.130
Br 0.358 0.549 0.005
Br 0.386 0.301 0.062
Br 0.980 0.453 0.565
Br 0.854 0.917 0.557
K has 7 Br at 3.17–3.78 Å; Y has 6 or 7 Br at 2.62–3.27 Å; Ag has 4 or 5 Br at 2.62–2.93 Å; Au has 2 Br at 2.40–2.45 Å.
Volume 31.08 Å³/atom. Energy +65.4 meV/atom.

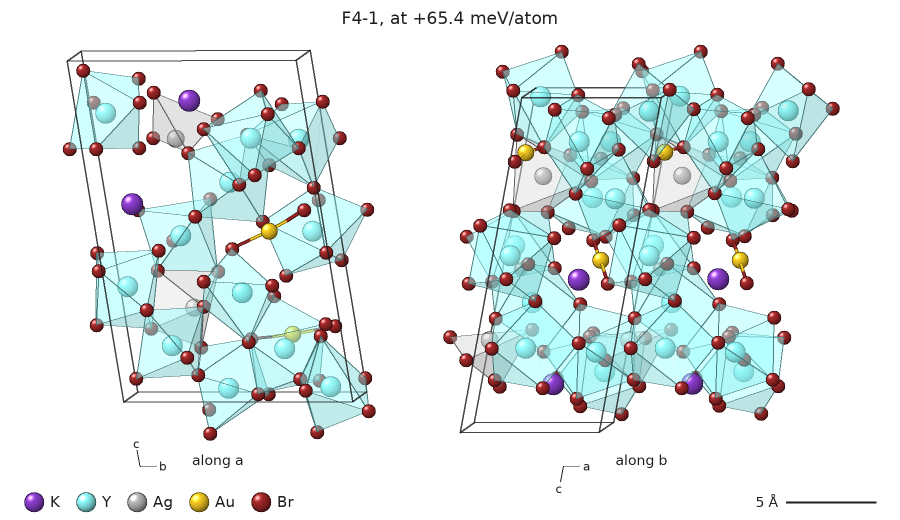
F4-1, at +65.4 meV/atom, seen along a (left) and along b (right), with its conventional cell outlined. Polyhedra are drawn round Y and Ag, and the bonds of K are left out.

The special quasirandom structure of F4, relaxed:
P1; a 7.802, b 13.266, c 18.899, α 79.6, β 79.6, γ 88.4
K 0.652 0.316 0.302
K 0.897 0.763 0.530
Y 0.765 0.066 0.672
Y 0.381 0.910 0.249
Y 0.567 0.552 0.686
Y 0.372 0.328 0.535
Y 0.957 0.113 0.150
Y 0.294 0.585 0.365
Y 0.891 0.738 0.226
Y 0.122 0.916 0.945
Y 0.370 0.873 0.525
Y 0.536 0.217 0.849
Y 0.691 0.695 0.861
Y 0.894 0.416 0.012
Ag 0.325 0.506 0.129
Ag 0.178 0.706 0.844
Au 0.121 0.269 0.749
Au 0.206 0.192 0.355
Br 0.282 0.678 0.496
Br 0.152 0.279 0.054
Br 0.830 0.794 0.956
Br 0.391 0.172 0.447
Br 0.996 0.928 0.260
Br 0.663 0.884 0.772
Br 0.808 0.550 0.217
Br 0.955 0.661 0.374
Br 0.713 0.367 0.739
Br 0.102 0.556 0.040
Br 0.656 0.855 0.146
Br 0.619 0.062 0.257
Br 0.090 0.209 0.634
Br 0.912 0.061 0.016
Br 0.029 0.223 0.261
Br 0.228 0.934 0.396
Br 0.713 0.284 0.134
Br 0.299 0.456 0.639
Br 0.159 0.905 0.799
Br 0.958 0.545 0.868
Br 0.272 0.709 0.225
Br 0.509 0.994 0.606
Br 0.692 0.245 0.563
Br 0.445 0.131 0.740
Br 0.405 0.042 0.944
Br 0.112 0.418 0.464
Br 0.838 0.666 0.712
Br 0.376 0.734 0.660
Br 0.313 0.444 0.268
Br 0.838 0.104 0.810
Br 0.446 0.556 0.838
Br 0.033 0.952 0.592
Br 0.564 0.744 0.331
Br 0.099 0.817 0.088
Br 0.757 0.544 0.558
Br 0.314 0.058 0.134
Br 0.382 0.762 0.942
Br 0.204 0.310 0.859
Br 0.612 0.548 0.021
Br 0.687 0.301 0.944
Br 0.569 0.465 0.422
Br 0.677 0.909 0.440
K has 6 or 7 Br at 3.05–3.65 Å; Y has 6 or 7 Br at 2.61–3.27 Å; Ag has 3 or 4 Br at 2.60–2.87 Å; Au has 2 Br at 2.41–2.51 Å.
Volume 31.54 Å³/atom. Energy +87.1 meV/atom.

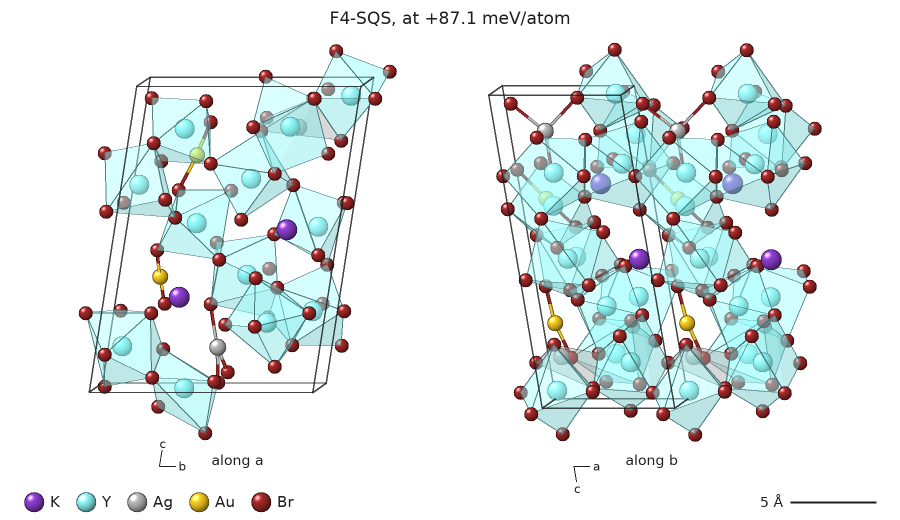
F4-SQS, at +87.1 meV/atom, seen along a (left) and along b (right), with its conventional cell outlined. Polyhedra are drawn round Y and Ag where four to nine neighbours enclose it, and the bonds of K are left out.

## Competing phases

301 phases of these elements were relaxed in the same potential. They are known or predicted structures, some with an element swapped. The lowest mixture of them with the composition KY6AgAuBr21, by shares of the atoms, with formation energies in eV per atom:
0.0444 of AgBr (Fm-3m), -0.4620
0.0222 of Au (Fm-3m), 0.0000
0.0667 of AgAuBr4 (C2/c), -0.2627
0.7333 of YBr3 (R-3), -2.1614
The mixture's formation energy is -1.9064 and that of the lowest state of KY6AgAuBr21 is -1.8753 eV per atom, so the crystal lies 31.1 meV/atom above the mixture at 0 K, without zero-point energy. A competing phase that the list lacks would raise that height.

Other phases, with the space group that each started in, its formation energy in eV per atom and its height in meV per atom above that mixture's plane:
YBr3 (C2/m) -2.161, +1
KAuBr4 (P21/c) -0.801, +3
Au (P63/mmc) 0.009, +8
Au (Cmcm) 0.009, +8
KAuBr4 (P21/c) -0.795, +9
YBr3 (Cmcm) -2.150, +11
YAg3Br6 (R-3) -1.116, +26
KAuBr3 (P21/c) -0.890, +32
KAuBr3 (C2/m) -0.885, +37
KAg5Br6 (C2/m) -0.693, +40
AgBr (P63mc) -0.421, +41
K3Au3Br8 (C2/c) -0.925, +48
Ag5Br6 (C2/m) -0.386, +54
AuBr3 (P21/c) -0.108, +55
AgAu8 (I4/mmm) -0.023, +55
K2Ag3Br5 (C2/m) -1.056, +57
AuBr3 (P21/c) -0.103, +60
AgAu7 (Fm-3m) -0.027, +62
KAg5Br7 (Cmcm) -0.631, +62
KAg2Br3 (Pmmn) -0.940, +64
K2AgBr3 (Pnma) -1.478, +68
AuBr2 (P-1) -0.077, +68
AuBr (P42/ncm) -0.037, +72
KAuBr6 (P-1) -0.586, +72
KAuBr3 (I4/mmm) -0.848, +74
KAgBr2 (P21/c) -1.201, +74
YBr4 (C2/m) -1.697, +76
K2YAgBr6 (Fm-3m) -1.713, +80
KAgBr2 (Cmcm) -1.194, +81
K3AuBr6 (P21/c) -1.236, +82
AuBr (I41/amd) -0.024, +85
KBr (Fm-3m) -1.998, +91
Ag3Br4 (C2/m) -0.336, +91
AgAu5 (Cm) -0.022, +95
Ag3Au13 (Amm2) -0.036, +97
K2AuBr4 (P4/mmm) -1.157, +98
KAg6Br8 (R-3) -0.564, +99
Ag2AuBr6 (P21/c) -0.202, +100
AgAu4 (I4/m) -0.040, +101
KAg3Br4 (Amm2) -0.764, +104
K4AgBr5 (I4) -1.655, +108
K5AgBr6 (C2/m) -1.709, +108
Ag3AuBr8 (C2/m) -0.212, +110
AgAu6 (R-3) 0.011, +112
Ag3Br4 (I41/amd) -0.315, +112
Ag5Br7 (P-1) -0.306, +115
Ag3Br5 (P-1) -0.285, +116
KBr (P63/mmc) -1.970, +118
KAuBr3 (R-3m) -0.804, +118
Ag2Au7 (P-31m) -0.038, +119
KAgBr3 (Pnma) -0.942, +122
K2AgAuBr6 (Fm-3m) -0.870, +123
AgAu3 (Pm-3m) -0.052, +125
AuBr2 (C2/m) -0.019, +126
AgAu3 (I4/mmm) -0.050, +126
Ag2Br3 (Cm) -0.286, +127
KAgBr2 (P4/nmm) -1.146, +129
K3Ag2Br6 (I4/mmm) -1.196, +131
Ag2Br3 (C2/c) -0.279, +134
AgAu3 (P63/mmc) -0.043, +134
K4AgBr6 (P4/mnc) -1.486, +136
K2Ag2Br5 (P4/mmm) -1.019, +139
KBr (Pm-3m) -1.948, +140
Ag3Au8 (C2/m) -0.051, +141
KAg7Br12 (Im-3) -0.433, +142
K2AgBr4 (P4/mmm) -1.212, +144
KAgBr3 (R3c) -0.919, +145
KBr3 (Pnma) -1.006, +147
Ag2Br3 (R-3c) -0.265, +148
Ag5Br8 (C2/m) -0.256, +149
K3Ag2Br7 (I4/mmm) -1.085, +150
K3Ag4Br9 (R3) -0.891, +150
K4Ag3Br10 (I4/mmm) -1.032, +152
KAgBr3 (Pm-3m) -0.911, +153
KAgBr3 (P4mm) -0.911, +153
KAg2Br4 (P-1) -0.737, +155
Ag3Au7 (C2/m) -0.055, +156
AuBr5 (P-1) -0.023, +158
Ag2Au5 (C2/c) -0.041, +161
KAg3Br6 (Cmmm) -0.575, +163
AgBr3 (R-3m) -0.166, +174
KAg6Br12 (R-3) -0.394, +175
AgAu2 (Immm) -0.057, +179
KBr2 (C2/m) -1.282, +183
AgBr2 (C2/m) -0.193, +188
KAgBr4 (P21/c) -0.729, +193
K2Ag3Br8 (C2/m) -0.710, +196
KAgBr6 (P-1) -0.547, +200
K3Br5 (P1) -1.418, +202
Ag3Au5 (Cmmm) -0.062, +203
KBr4 (P1) -0.758, +208
AgBr7 (P-1) -0.070, +209
Br2 (Cmce) 0.000, +217
Ag2Au3 (P4/m) -0.063, +220
KBr7 (Cmcm) -0.463, +222
KAg2Br6 (C2/m) -0.520, +222
AgBr4 (C2/m) -0.090, +226
Ag5Au7 (P-1) -0.061, +234
Ag3Au4 (Immm) -0.064, +239
Ag4Au5 (I4/mmm) -0.056, +258
Br2 (Fddd) 0.056, +273
AgAu (P4/mmm) -0.070, +283
AgAu (Imma) -0.069, +284
Ag2Br13 (P-1) 0.016, +299
AgAu (R-3m) -0.054, +299
KAu12 (I4/mmm) 0.012, +317
Ag5Au4 (I4/mmm) -0.056, +337
Ag4Au3 (Immm) -0.065, +339
Ag2Br (C2/m) -0.187, +357
Ag3Au2 (C2/m) -0.062, +362
Ag7Au5 (Pmm2) -0.046, +366
Ag5Au3 (I-4m2) -0.059, +382
Y2Br5 (P21/m) -2.050, +390
Ag6Au5 (C2/m) 0.014, +399
K6AuBr5 (C2/m) -1.669, +401
Ag2Au (Immm) -0.060, +412
K2Ag2Au15 (R-3m) -0.058, +433
Ag7Au3 (C2/m) -0.055, +440
Br2 (Immm) 0.234, +452
Ag5Au2 (C2/c) -0.045, +460
Ag8Au3 (C2/m) -0.053, +461
K5AuBr4 (C2/m) -1.604, +462
Ag3Au (I4/mmm) -0.051, +479
Ag3Au (Pm-3m) -0.051, +479
Ag3Au (P63/mmc) -0.045, +485
K6Br5 (C2/m) -1.773, +486
Ag7Au2 (P-31m) -0.036, +513
K6AgBr5 (C2/m) -1.613, +516
Ag4Au (I4/m) -0.042, +524
Ag13Au3 (Amm2) -0.036, +538
KAu5 (P6/mmm) -0.120, +540
Ag5Au (Cmmm) -0.034, +554
K4AuBr3 (Cmmm) -1.506, +556
KAg6Au6 (Immm) -0.050, +581
Ag13Au2 (P-1) -0.026, +586
Ag7Au (Fm-3m) -0.026, +592
Ag8Au (I4/mmm) -0.024, +605
Ag6Au (R-3m) 0.006, +612
YAu8 (I4/mmm) -0.265, +623
K4Br3 (R-3m) -1.682, +674
Ag (Fm-3m) 0.000, +707
Ag (P63/mmc) 0.001, +708
K3AuBr2 (I4/mmm) -1.343, +709
Ag (P63/mmc) 0.004, +711
KAg8Au4 (I4/mmm) -0.025, +715
YAu6 (P42/ncm) -0.416, +726
YAu6 (C2/c) -0.403, +738
K2Au7 (R-3m) -0.139, +741
YAu6 (C2/c) -0.399, +742
KAg2Au3 (P6/mmm) -0.092, +804
KAu3 (R-3m) -0.145, +845
K2Ag5Au5 (Pmmm) -0.059, +896
K3Br2 (R-3m) -1.554, +908
YBr2 (P63/mmc) -1.893, +917
K3AgAu8 (R3m) -0.118, +931
K3Ag2Au7 (R-3m) -0.139, +969
KAg3Au2 (P6/mmm) -0.039, +974
Br2 (Pm-3m) 0.758, +975
YAu4 (I4/m) -0.583, +1015
KAg12 (I4/mmm) 0.076, +1033
K3Au7 (Cmmm) -0.127, +1061
K2Ag17 (R-3m) 0.072, +1121
KAu2 (P63/mmc) -0.182, +1138
KAu2 (Fd-3m) -0.178, +1142
Y6AuBr10 (P-1) -1.776, +1173
YAu3 (Pmmn) -0.704, +1295
K2AgAu3 (C2/m) -0.128, +1309
KAg5 (P6/mmm) 0.063, +1311
YAu3 (Cmcm) -0.660, +1339
YAu3 (Fm-3m) -0.649, +1350
K2Au3 (Cmce) -0.183, +1401
K2Au3 (Immm) -0.181, +1403
Y5Br8 (C2/m) -1.757, +1451
K2Ag7 (R-3m) 0.069, +1498
K3Au4 (Cmcm) -0.146, +1551
Y2Br3 (C2/m) -1.766, +1562
YAgAu2 (Fm-3m) -0.583, +1592
K2AgAu2 (Immm) -0.113, +1612
KAg3 (R-3m) 0.149, +1669
K2Ag3Au (C2/m) 0.011, +1684
YAg5 (F-43m) -0.151, +1770
YAu2 (I4/mmm) -0.860, +1804
K3Ag7 (Cmmm) 0.129, +1811
KAu (P63/mmc) -0.145, +1835
YAg5 (P6/mmm) -0.085, +1836
KAu (Cmcm) -0.133, +1847
K2Ag2Au (Immm) -0.004, +1862
KAu (Pm-3m) -0.113, +1867
KAg2 (P63/mmc) 0.081, +1872
KAg2 (Fd-3m) 0.096, +1887
YAu2 (P6/mmm) -0.772, +1892
YAu2 (P6/mmm) -0.762, +1902
YAg4 (I4/m) -0.207, +1957
K4AgAu3 (Pmm2) -0.066, +2002
Y2AgAu3 (P4mm) -0.741, +2042
Y14Ag51 (P-6) -0.232, +2045
K6Au5 (Immm) -0.105, +2054
K5Au4 (P21/c) -0.130, +2069
K5Au4 (C2/m) -0.126, +2073
K2Ag3 (Immm) 0.098, +2105
K2Ag3 (Cmce) 0.103, +2111
Y2Ag7 (Cmcm) -0.214, +2112
K2AgAu (Cmcm) -0.039, +2118
K4Au3 (P-3) -0.108, +2154
K7Au5 (I4mm) -0.076, +2233
K3Au2 (C2/c) -0.126, +2249
K3Au2 (Immm) -0.117, +2259
YAgAu (Cmcm) -0.619, +2280
YAg3 (Pmmn) -0.245, +2283
YAgAu (P-62m) -0.605, +2295
Y6Br7 (C2/m) -1.494, +2312
YAg3 (I4/mmm) -0.207, +2321
YAg3 (Fm-3m) -0.200, +2328
YAg3 (P63/mmc) -0.199, +2329
K5Ag6 (Cmmm) 0.159, +2344
K6Ag7 (R-3m) 0.140, +2347
K5Au3 (P4/ncc) -0.113, +2362
Y7Au10 (Cmce) -0.890, +2402
K7Au4 (P-6m2) -0.054, +2466
KAg (R-3m) 0.138, +2470
Y3Ag8 (C2/m) -0.212, +2482
K3AgAu (Pmmn) 0.006, +2523
K5AgAu2 (I4/mcm) -0.039, +2524
K2Au (C2/m) -0.088, +2551
Y2Ag3Au (P4mm) -0.464, +2554
Y3Au4 (R-3) -0.869, +2556
Y2Ag5 (Ibam) -0.226, +2562
K2Au (I4/mcm) -0.061, +2578
K12AgAu5 (Immm) -0.041, +2638
K5Ag4 (C2/m) 0.138, +2652
YBr (R-3m) -1.428, +2678
K5Ag2Au (I4/mcm) 0.047, +2698
K6AgAu2 (Immm) -0.015, +2703
K7Au3 (P63mc) -0.046, +2725
YBr (P-3m1) -1.367, +2739
K5Au2 (C2/c) -0.060, +2768
K4AgAu (C2/c) 0.033, +2790
K3Ag2 (Immm) 0.132, +2790
YAg2 (I4/mmm) -0.310, +2826
K8Au3 (Pm-3m) -0.025, +2854
YAg2 (Imma) -0.252, +2883
YAg2 (P6/mmm) -0.234, +2901
K3Au (Cmcm) -0.053, +2916
K2Ag (P-1) 0.095, +2970
YAu (Cmcm) -0.898, +3099
YAu (Pnma) -0.897, +3099
YAu (Pm-3m) -0.870, +3127
K4Au (Ibam) -0.027, +3140
K5Ag2 (C2/c) 0.118, +3147
K9Au2 (P21/c) -0.017, +3222
K5Au (Pmma) -0.017, +3282
Y2Ag3 (I4/mmm) -0.293, +3328
Y7Ag10 (Cmce) -0.304, +3403
K13Au2 (P-1) -0.005, +3426
Y3AgAu2 (P4/mmm) -0.687, +3427
Y2AgAu (Fm-3m) -0.600, +3574
Y3Ag2Au (P-3m1) -0.506, +3726
Y4Ag3Au (P4/mmm) -0.453, +3809
Y5Ag4Au (P4/mmm) -0.424, +3855
Y6Ag5Au (Cmmm) -0.408, +3883
K (Fm-3m) 0.000, +3959
K (R-3m) 0.001, +3960
K (P63/mmc) 0.001, +3960
K (Im-3m) 0.003, +3962
YAg (Pm-3m) -0.309, +4041
YAg (Pnma) -0.285, +4065
YAg (Cmcm) -0.280, +4070
Y3Au2 (P4/mbm) -0.724, +4072
Y2Au (Pnma) -0.667, +4662
Y3Ag2 (P4/mmm) -0.233, +4846
Y3Ag2 (P4/mbm) -0.206, +4872
Y7Au3 (P63mc) -0.540, +5055
Y5Ag3 (P4/mmm) -0.202, +5058
Y5Au2 (C2/c) -0.538, +5172
Y2Ag (Pnma) -0.201, +5363
Y3Au (Pnma) -0.476, +5519
Y7Ag3 (P63mc) -0.118, +5689
Y5Ag2 (C2/c) -0.122, +5789
Y3Ag (P4/mmm) -0.117, +6055
Y4Ag (I4/m) -0.089, +6447
Y5Ag (P4/mmm) -0.063, +6715
Y13Ag2 (P-1) -0.018, +7003
Y (P63/mmc) 0.000, +7993
Y (R-3m) 0.010, +8003
Y (P63/mmc) 0.017, +8010
Y (Fm-3m) 0.040, +8034

## The polymorphs against temperature

A polymorph is one ordered structure, or one framework with all its orderings, and states of nearly the same structure count as one. Its free energy is its static energy, with the free energy of its own orderings if it has any, plus harmonic vibrations, which for a framework are interpolated between those of up to three orderings. The symmetry copies of a framework's lowest ordering don't count as entropy in it, though some may remain where its symmetry wasn't found. Polymorphs don't mix: at each temperature the crystal takes the one of lowest free energy. The harmonic estimate flatters floppy frameworks, above all when hot, and knows nothing of melting. Orderings are worked out for only a few frameworks at most, so any other polymorph has no entropy of mixing, and its free energy is an upper bound.

The polymorphs in order of free energy at 300 K, with the space group (at a tolerance of its own, so it can differ from the other tables') and the volume in Å³/atom of the lowest state, and the energy in meV per atom above the products: static, and then the free energy at 100, 300, 600 and 900 K:
F1, P-1, 33.28: +31.1; +29.9, +27.6, +25.0, +28.5 (orderings of one framework; vibrations borrowed from the most alike state)
F2, P1, 33.39: +31.2; +30.1, +27.7, +24.5, +28.8 (orderings of one framework)
F3-1, P1, 33.48: +31.2; +30.1, +28.0, +24.5, +26.2 (vibrations borrowed from the most alike state)
S25, P1, 33.74: +33.3; +31.5, +28.4, +24.7, +28.2
F2-3, P1, 33.45: +31.9; +30.8, +28.6, +25.9, +30.6 (vibrations borrowed from the most alike state)
F2-4, P1, 33.41: +31.9; +30.8, +28.6, +25.9, +30.7 (vibrations borrowed from the most alike state)
S16, P1, 33.57: +32.6; +31.1, +28.6, +25.9, +30.3
F2-6, P1, 33.58: +32.4; +31.2, +29.0, +26.3, +31.1 (vibrations borrowed from the most alike state)
F3, P1, 33.62: +32.5; +31.4, +29.3, +25.5, +26.8 (orderings of one framework)
S61, P1, 33.47: +34.5; +33.0, +30.5, +27.8, +32.2
S44, P1, 33.57: +34.1; +32.8, +30.5, +28.2, +33.0
S46, P1, 33.18: +34.1; +32.9, +30.7, +28.6, +33.5
S97, P1, 33.63: +35.4; +33.8, +30.9, +27.6, +31.5
F3-5, P1, 33.74: +34.1; +33.0, +30.9, +27.4, +29.1 (vibrations borrowed from the most alike state)
S145, P1, 33.82: +37.0; +35.2, +32.1, +28.5, +32.0
S123, P1, 30.25: +36.3; +37.9, +41.5, +48.0, +61.7
S1391, P1, 33.70: +49.7; +47.5, +43.6, +38.7, +41.0 (vibrations borrowed from the most alike state)
S1208, P1, 29.94: +47.8; +49.2, +52.3, +58.1, +71.0 (vibrations borrowed from the most alike state)

Would KY6AgAuBr21 split into other compounds? At each temperature in K, its lowest polymorph, that polymorph's free energy in meV per atom above the products', so that it splits where this is positive, and the reaction:

The products are the lowest mixture of the competing phases at each temperature, as ordered harmonic solids or ideal gases at 1 bar. There are no liquids, so a temperature at which a gas appears is rough. They form no solid solutions, which flatters a hot crystal. Nothing here says how fast it would split.

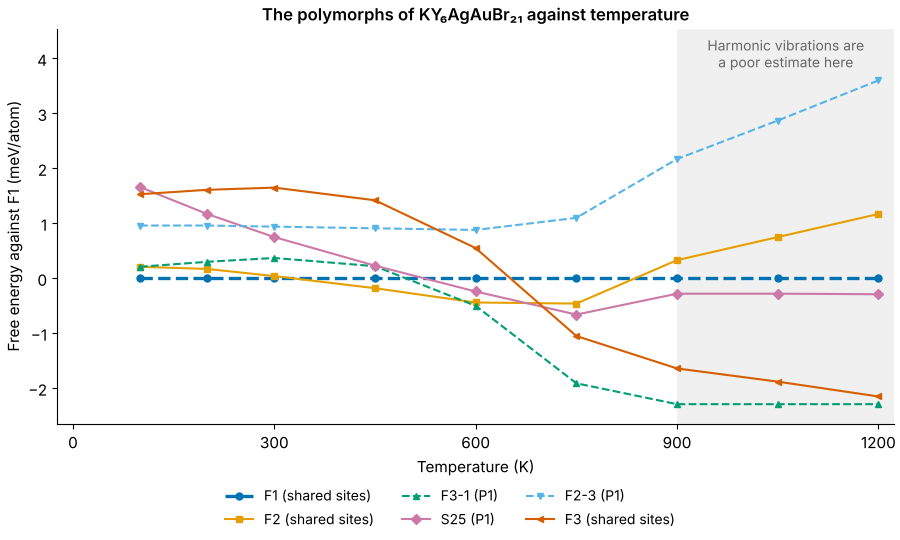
The free energies of the 6 polymorphs that come nearest to the lowest at some temperature up to 900 K, each with harmonic vibrations and any orderings of its own. The lowest is F1 from 100 to 300 K, F2 at 450 K and F3-1 from 600 to 900 K. The next is F2 at 300 K, 0.0 meV/atom higher, and F3 at 900 K, 0.6 meV/atom higher. Dashed lines are rough: F1, F3-1 and F2-3 have a like state's vibrations.

